# Thermoelectric transport: SmMgScInF11, polymorph F2

The bands are VASP's, in r²SCAN, with a Hubbard U where the polymorph has one.

The nominal charges in SmMgScInF11 are Sm +3, Mg +2, Sc +3, In +3 and F -1.

## Thermoelectric transport in SmMgScInF11 (F2)

The values are those of one ordering, F2-67, which stands for 94% of the polymorph at 300 K. The other orderings are left out, and so is the scattering by disorder. The bands, and any rates of scattering, are those of the calculation of the carriers.

### From the bands alone

The Seebeck coefficient S is the mean entropy that a carrier takes with it, over its charge. It depends on how the time between collisions changes with energy, and not on its size, so with few carriers, all of one kind, the bands nearly settle it. Rigid bands are filled to each doping. Two simple models show how much it hangs on the scattering: one time for all carriers, and a rate in proportion to the density of states, as sound waves give. σ/τ is the conductivity for each second of that one time. A mean S is tr(σS)/tr σ, in which each direction counts by its conductivity, so off-diagonal terms can put it outside the three entries shown. The second model's rate can turn the sign of S, which is that model's doing and no prediction. Where heat excites about as many carriers as the doping gives, electrons and holes cancel in S, which then hangs on the gap and on the ratio of their times.

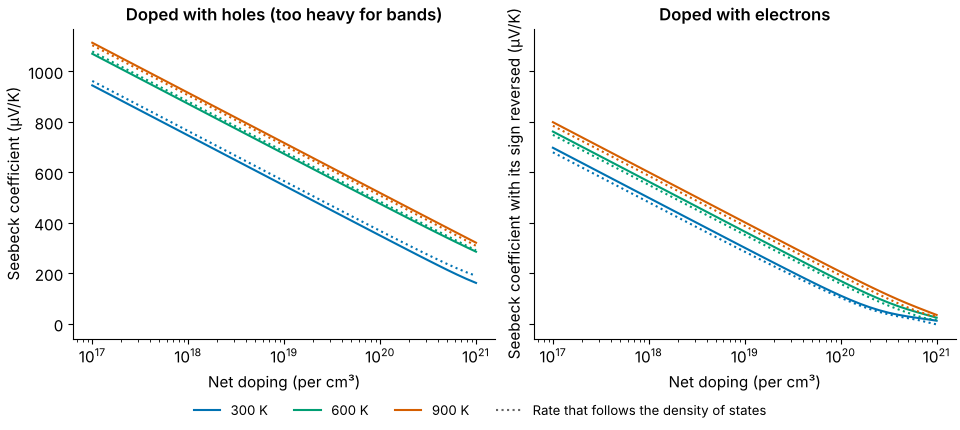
The Seebeck coefficient of SmMgScInF11 (F2) from its bands alone, for grains side by side. Solid lines give every carrier the same time between collisions, and dotted ones a rate of scattering in proportion to the density of states. Where the carriers are too heavy for bands, the values are only formal.

With holes, which are too heavy for band transport, so that these are formal values, BoltzTraP2's sums give the following, with S in μV/K:

| T (K) | Net doping per cm³ | Fermi level into the band (eV) | S xx | S yy | S zz | Mean S | Mean S in the second model | σ/τ (S/(m s)) |
| --- | --- | --- | --- | --- | --- | --- | --- | --- |
| 300 | 10¹⁷ | −0.254 | +1007 | +905 | +1036 | +945 | +963 | 2.07×10¹³ |
| 300 | 3×10¹⁷ | −0.226 | +912 | +810 | +942 | +850 | +868 | 6.22×10¹³ |
| 300 | 10¹⁸ | −0.195 | +808 | +707 | +838 | +746 | +764 | 2.07×10¹⁴ |
| 300 | 3×10¹⁸ | −0.166 | +714 | +612 | +743 | +652 | +670 | 6.22×10¹⁴ |
| 300 | 10¹⁹ | −0.135 | +610 | +508 | +640 | +548 | +566 | 2.07×10¹⁵ |
| 300 | 3×10¹⁹ | −0.106 | +516 | +413 | +545 | +453 | +472 | 6.17×10¹⁵ |
| 300 | 10²⁰ | −0.075 | +413 | +308 | +442 | +350 | +369 | 2.02×10¹⁶ |
| 300 | 3×10²⁰ | −0.045 | +322 | +211 | +351 | +257 | +278 | 5.77×10¹⁶ |
| 300 | 10²¹ | −0.007 | +238 | +98 | +261 | +162 | +190 | 1.62×10¹⁷ |
| 600 | 10¹⁷ | −0.538 | +1110 | +1006 | +1100 | +1070 | +1079 | 1.80×10¹³ |
| 600 | 3×10¹⁷ | −0.481 | +1015 | +912 | +1006 | +976 | +985 | 5.39×10¹³ |
| 600 | 10¹⁸ | −0.419 | +911 | +808 | +902 | +872 | +881 | 1.80×10¹⁴ |
| 600 | 3×10¹⁸ | −0.362 | +816 | +713 | +807 | +777 | +786 | 5.39×10¹⁴ |
| 600 | 10¹⁹ | −0.299 | +713 | +610 | +704 | +673 | +683 | 1.80×10¹⁵ |
| 600 | 3×10¹⁹ | −0.242 | +618 | +515 | +609 | +579 | +588 | 5.39×10¹⁵ |
| 600 | 10²⁰ | −0.180 | +514 | +412 | +505 | +476 | +485 | 1.79×10¹⁶ |
| 600 | 3×10²⁰ | −0.121 | +420 | +320 | +410 | +383 | +391 | 5.35×10¹⁶ |
| 600 | 10²¹ | −0.052 | +316 | +228 | +304 | +286 | +291 | 1.77×10¹⁷ |
| 900 | 10¹⁷ | −0.838 | +1116 | +1108 | +1137 | +1114 | +1104 | 1.86×10¹³ |
| 900 | 3×10¹⁷ | −0.753 | +1021 | +1013 | +1043 | +1019 | +1009 | 5.58×10¹³ |
| 900 | 10¹⁸ | −0.660 | +918 | +910 | +939 | +916 | +906 | 1.86×10¹⁴ |
| 900 | 3×10¹⁸ | −0.574 | +823 | +815 | +844 | +821 | +811 | 5.58×10¹⁴ |
| 900 | 10¹⁹ | −0.481 | +719 | +711 | +740 | +717 | +707 | 1.86×10¹⁵ |
| 900 | 3×10¹⁹ | −0.396 | +624 | +617 | +646 | +622 | +613 | 5.58×10¹⁵ |
| 900 | 10²⁰ | −0.302 | +521 | +514 | +542 | +519 | +509 | 1.86×10¹⁶ |
| 900 | 3×10²⁰ | −0.215 | +425 | +422 | +447 | +425 | +414 | 5.59×10¹⁶ |
| 900 | 10²¹ | −0.116 | +319 | +326 | +342 | +322 | +310 | 1.87×10¹⁷ |

With four different tenths of the k-points left out of the fit, the mean S at 300 K and 10¹⁹ holes per cm³ is +548.3, +547.8, +547.6 and +547.7.

With electrons, BoltzTraP2's sums give the following, with S in μV/K:

| T (K) | Net doping per cm³ | Fermi level into the band (eV) | S xx | S yy | S zz | Mean S | Mean S in the second model | σ/τ (S/(m s)) |
| --- | --- | --- | --- | --- | --- | --- | --- | --- |
| 300 | 10¹⁷ | −0.152 | −698 | −700 | −612 | −698 | −680 | 2.53×10¹⁵ |
| 300 | 3×10¹⁷ | −0.124 | −603 | −605 | −517 | −603 | −585 | 7.58×10¹⁵ |
| 300 | 10¹⁸ | −0.093 | −500 | −502 | −413 | −499 | −482 | 2.53×10¹⁶ |
| 300 | 3×10¹⁸ | −0.064 | −405 | −407 | −319 | −405 | −388 | 7.57×10¹⁶ |
| 300 | 10¹⁹ | −0.031 | −302 | −304 | −215 | −302 | −286 | 2.51×10¹⁷ |
| 300 | 3×10¹⁹ | +0.004 | −208 | −210 | −121 | −209 | −196 | 7.45×10¹⁷ |
| 300 | 10²⁰ | +0.057 | −112 | −113 | −27 | −112 | −104 | 2.39×10¹⁸ |
| 300 | 3×10²⁰ | +0.158 | −49 | −44 | +22 | −46 | −40 | 6.53×10¹⁸ |
| 300 | 10²¹ | +0.434 | −23 | +9 | +37 | −13 | +2 | 1.73×10¹⁹ |
| 600 | 10¹⁷ | −0.349 | −764 | −761 | −669 | −762 | −749 | 2.35×10¹⁵ |
| 600 | 3×10¹⁷ | −0.292 | −670 | −666 | −575 | −667 | −654 | 7.06×10¹⁵ |
| 600 | 10¹⁸ | −0.230 | −566 | −562 | −471 | −564 | −551 | 2.35×10¹⁶ |
| 600 | 3×10¹⁸ | −0.173 | −471 | −468 | −376 | −469 | −456 | 7.05×10¹⁶ |
| 600 | 10¹⁹ | −0.109 | −368 | −364 | −272 | −365 | −353 | 2.34×10¹⁷ |
| 600 | 3×10¹⁹ | −0.047 | −274 | −269 | −177 | −271 | −259 | 6.98×10¹⁷ |
| 600 | 10²⁰ | +0.035 | −174 | −167 | −73 | −170 | −159 | 2.27×10¹⁸ |
| 600 | 3×10²⁰ | +0.152 | −95 | −79 | +15 | −88 | −76 | 6.36×10¹⁸ |
| 600 | 10²¹ | +0.430 | −41 | +12 | +57 | −25 | −17 | 1.68×10¹⁹ |
| 900 | 10¹⁷ | −0.562 | −806 | −791 | −702 | −799 | −785 | 2.22×10¹⁵ |
| 900 | 3×10¹⁷ | −0.476 | −712 | −697 | −607 | −705 | −690 | 6.67×10¹⁵ |
| 900 | 10¹⁸ | −0.383 | −608 | −593 | −503 | −601 | −587 | 2.22×10¹⁶ |
| 900 | 3×10¹⁸ | −0.297 | −513 | −498 | −409 | −506 | −492 | 6.66×10¹⁶ |
| 900 | 10¹⁹ | −0.202 | −410 | −394 | −305 | −403 | −388 | 2.22×10¹⁷ |
| 900 | 3×10¹⁹ | −0.112 | −316 | −300 | −209 | −308 | −294 | 6.61×10¹⁷ |
| 900 | 10²⁰ | −0.001 | −215 | −195 | −103 | −206 | −192 | 2.16×10¹⁸ |
| 900 | 3×10²⁰ | +0.138 | −130 | −101 | −5 | −117 | −103 | 6.12×10¹⁸ |
| 900 | 10²¹ | +0.424 | −54 | +8 | −1 | −36 | −30 | 1.61×10¹⁹ |

With four different tenths of the k-points left out of the fit, the mean S at 300 K and 10¹⁹ electrons per cm³ is −302.0, −299.8, −302.7 and −301.7.

### Limits

The error bar on a Seebeck coefficient from the bands alone is its largest change when a tenth of the k-points is left out of the fit. That covers the sampling alone, and not the functional or the model. Along [0 0 1] the electrons' mass is over 3, so their motion that way would be by hopping, and band transport's values along it aren't to be believed. The 4f electrons are held in the core, so their levels and moments, which may trap or scatter carriers, are left out. No power factor is given for holes. The holes' conductivity mass is over 3 electron masses, so they would go only about an atomic spacing between collisions, and band transport doesn't describe them. No power factor is given for electrons. It would need the static permittivity and the elastic constants of this cell from DFT. The holes are so heavy that they may hop, and the Seebeck coefficient of a band then doesn't apply. The bands are taken as rigid, and as they are at 0 K. Whether the crystal can be doped so far, or survives these temperatures, isn't decided here.
